# Inelastic neutron scattering: Fe3Si4Se12F, polymorph S2

The nominal charges in Fe3Si4Se12F are Fe +3, Si +4, Se -2 and F -1.

The phonons here are calculated in the learned interatomic potential that was used for the structure search.

A neutron that creates a phonon loses that phonon's energy, so the scattering at each momentum transfer Q maps the spectrum. For one mode of angular frequency ω and eigenvector e, the strength is |Σ b·exp(−Q·U·Q/2)·(Q·e)/√m|²·(n + 1)·ħ/(2ω). Σ runs over the primitive cell's N atoms, b is the natural element's coherent scattering length in pymatgen's table, U the atom's mean square displacement, m its mass and n the mode's occupation. The dynamical matrix is taken at Q with the atoms' positions in its phases, so e already holds the phase factor through which the atoms interfere. S(Q, E) is the sum of the strengths in an energy bin, averaged over the directions of Q, and divided by N and by the bin's width. Modes under 0.1 THz are left out.

## Polymorph S2

The phonons are the learned potential's, from a supercell of 1720 atoms. In each of 40 shells of Q, 0.25 1/Å thick, 100 vectors were drawn at random. The table gives S(Q, E) in thousandths of fm² per meV and atom, averaged over ranges of Q in 1/Å. Empty rows are skipped. Below the optical modes the scattering comes from few of the vectors, and is the least sure. Warming fills the low modes, but its thermal factor also weakens every one-phonon line, so the warm spectrum can lie under the cold one at high energies.

| Energy (meV) | 20 K, Q 0 to 2 | 20 K, Q 2 to 4 | 20 K, Q 4 to 6 | 20 K, Q 6 to 8 | 20 K, Q 8 to 10 | 300 K, Q 2 to 10 |
| --- | --- | --- | --- | --- | --- | --- |
| 0.0 to 2.6 | 1.7 | 39.0 | 79.7 | 161.8 | 287.6 | 637.7 |
| 2.6 to 5.2 | 8.4 | 101.0 | 221.0 | 384.0 | 612.1 | 859.8 |
| 5.2 to 7.8 | 8.5 | 90.6 | 206.0 | 384.1 | 579.8 | 627.4 |
| 7.8 to 10.4 | 5.8 | 81.1 | 188.2 | 329.0 | 524.9 | 441.9 |
| 10.4 to 13.0 | 3.6 | 53.0 | 127.2 | 214.7 | 349.1 | 247.6 |
| 13.0 to 15.6 | 3.7 | 38.2 | 90.0 | 163.6 | 251.4 | 147.6 |
| 15.6 to 18.2 | 3.4 | 30.1 | 76.1 | 134.1 | 213.3 | 112.1 |
| 18.2 to 20.8 | 2.4 | 21.9 | 56.4 | 101.3 | 158.3 | 78.0 |
| 20.8 to 23.4 | 0.9 | 7.5 | 18.5 | 32.1 | 47.0 | 20.3 |
| 23.4 to 26.0 | 2.9 | 15.4 | 41.5 | 79.8 | 113.8 | 45.2 |
| 26.0 to 28.6 | 6.5 | 29.3 | 81.3 | 156.1 | 228.2 | 87.6 |
| 28.6 to 31.1 | 3.5 | 14.1 | 40.8 | 78.3 | 116.9 | 44.9 |
| 31.1 to 33.7 | 1.0 | 2.7 | 9.7 | 17.7 | 23.6 | 9.5 |
| 33.7 to 36.3 | 1.0 | 3.9 | 12.4 | 22.7 | 33.1 | 10.8 |
| 36.3 to 38.9 | 0.3 | 1.2 | 4.6 | 6.7 | 11.2 | 3.0 |
| 44.1 to 46.7 | 0.6 | 2.6 | 8.6 | 14.1 | 19.8 | 7.0 |
| 46.7 to 49.3 | 0.3 | 1.4 | 4.8 | 7.9 | 11.3 | 4.2 |
| 49.3 to 51.9 | 0.6 | 2.6 | 8.4 | 15.2 | 20.6 | 7.7 |
| 51.9 to 54.5 | 0.7 | 2.8 | 9.2 | 15.6 | 21.5 | 7.8 |
| 54.5 to 57.1 | 0.1 | 0.6 | 1.9 | 3.8 | 5.8 | 1.8 |
| 57.1 to 59.7 | 0.6 | 2.3 | 7.3 | 14.1 | 20.2 | 5.9 |
| 59.7 to 62.3 | 0.3 | 1.0 | 3.6 | 5.6 | 7.8 | 2.4 |
| 62.3 to 64.9 | 0.1 | 0.4 | 1.3 | 2.0 | 2.7 | 0.9 |
| 64.9 to 67.5 | 0.1 | 0.3 | 0.7 | 1.2 | 1.3 | 0.5 |
| 67.5 to 70.1 | 0.0 | 0.0 | 0.1 | 0.1 | 0.3 | 0.1 |
| 109.0 to 111.6 | 0.2 | 1.5 | 2.4 | 5.7 | 6.4 | 1.4 |
| 111.6 to 114.2 | 0.0 | 0.2 | 0.3 | 0.6 | 0.9 | 0.2 |

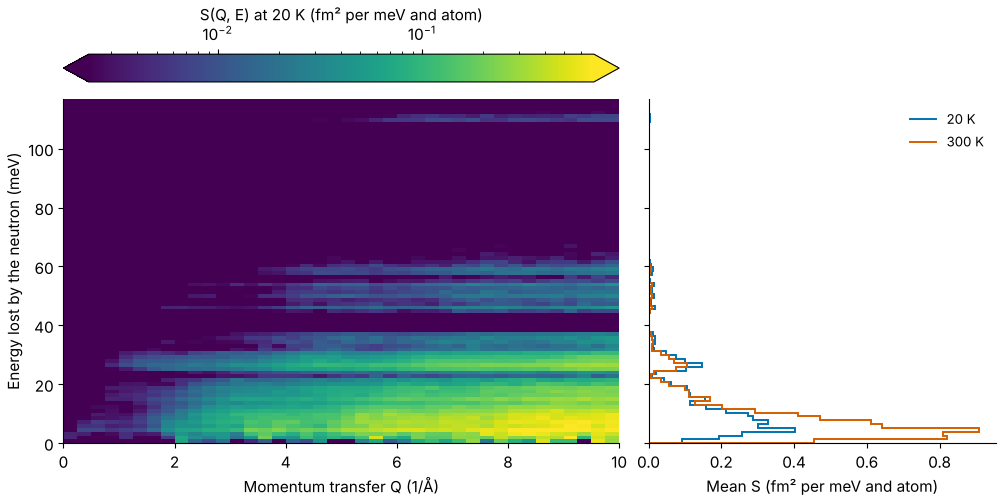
The coherent one-phonon scattering by a powder of S2 at 20 K (left, on a logarithmic scale), and its mean over Q from 2 to 10 1/Å at two temperatures (right). The speckle comes from sampling 100 vectors in each shell of Q.

These are the peaks of the mean spectrum at 20 K. A peak is a bin, 1.30 meV wide, that stands over three combined standard errors above the dip between it and any higher one. The search starts after the first bin that lies wholly above 0.1 THz, and at most the ten highest are listed.

| Energy (meV) | THz | S (fm² per meV and atom) | Standard error of S over ten batches of directions |
| --- | --- | --- | --- |
| 4.5 | 1.10 | 0.4027 | ±0.0105 |
| 14.9 | 3.61 | 0.1566 | ±0.0025 |
| 26.6 | 6.43 | 0.1470 | ±0.0018 |
| 35.7 | 8.63 | 0.0184 | ±0.0004 |
| 46.1 | 11.14 | 0.0176 | ±0.0004 |
| 50.0 | 12.08 | 0.0140 | ±0.0002 |
| 53.9 | 13.02 | 0.0157 | ±0.0004 |
| 59.1 | 14.28 | 0.0119 | ±0.0003 |
| 109.7 | 26.52 | 0.0047 | ±0.0002 |

## Limits

As a test, six supercells were drawn from the harmonic phonons' own distribution of displacements, with zero-point motion. This is the rms force that the harmonic constants miss in them, as a share of the whole, at the first of 100, 300 and 600 K where it passes 40%. The test's supercell is smaller than the phonons', and has harmonic constants of its own. A large share need not shift an element's mean frequency much.

| T (K) | All atoms of S2 | F | Si | Fe | Se |
| --- | --- | --- | --- | --- | --- |
| 600 | 39% | 69% | 36% | 40% | 31% |

The bars cover the sampling alone. Incoherent scattering, absorption, scattering by several phonons and the modes' widths are left out, as is which Q and E an instrument can reach. For F in S2 69% of the rms force isn't harmonic at 600 K, so that element's motion is rough from there. No separate long-range electric term is added to the phonons, so the splitting of longitudinal from transverse optical modes is missing at Γ and rough near it. The potential has no spins, and magnetic scattering is left out.
